# Permittivity and Born charges: TiSi3PbSe9, polymorph F2

The nominal charges in TiSi3PbSe9 are Ti +4, Si +4, Pb +2 and Se -2.

The state of this polymorph that was run is F2-1.

## The electrons' response

A steady field polarises the electrons while the nuclei stay where they are. Density-functional perturbation theory gives that response, local fields included, here in r²SCAN in our DFT code, starting from a mesh of 4×2×2 k-points. The cell is the one that was relaxed for the vibrations, in r²SCAN+rVV10, and the axes are its Cartesian ones. The gap in this run is 0.84 eV.

It returned the following, as our script lays it out, with the sites numbered from 0 in the order Si1, Si2, Si3, Si4, Si5, Si6, Si7, Si8, Si9, Si10, Si11, Si12, Ti1, Ti2, Ti3, Ti4, Se1, Se2, Se3, Se4, Se5, Se6, Se7, Se8, Se9, Se10, Se11, Se12, Se13, Se14, Se15, Se16, Se17, Se18, Se19, Se20, Se21, Se22, Se23, Se24, Se25, Se26, Se27, Se28, Se29, Se30, Se31, Se32, Se33, Se34, Se35, Se36, Pb1, Pb2, Pb3, Pb4.

```
  ε∞ (high-frequency dielectric tensor):
        9.348319     0.262408     0.216461
        0.262408     6.733186     0.107653
        0.216461     0.107653     7.242044
  Born effective charges Z* (e; rows j = field, columns β = displacement):
    site 0:
          2.489643     0.112829     0.670504
          0.546710     2.218453    -0.440250
         -0.596032    -2.120881     2.599930
    site 1:
          2.539492     0.013128     0.700371
          0.561089     2.283476    -0.479293
         -0.673707    -2.265514     2.640177
    site 2:
          2.848531    -0.139769    -0.114344
         -0.040400     2.075219    -0.218696
          0.585028     0.101769     3.053541
    site 3:
          2.794216    -0.079036    -0.101839
          0.006614     2.113098    -0.255390
          0.539514    -0.020232     3.255381
    site 4:
          3.533266    -0.719678     0.871377
         -0.103022     1.185601     0.466666
         -0.396462     0.313417     2.649008
    site 5:
          3.607421    -0.427917     1.078980
          0.129968     1.295592     0.647278
         -0.459087     0.398150     2.589386
    site 6:
          2.539492     0.013128     0.700371
          0.561089     2.283476    -0.479293
         -0.673707    -2.265514     2.640177
    site 7:
          2.489643     0.112829     0.670504
          0.546710     2.218453    -0.440250
         -0.596032    -2.120881     2.599930
    site 8:
          2.794216    -0.079036    -0.101839
          0.006614     2.113098    -0.255390
          0.539514    -0.020232     3.255381
    site 9:
          2.848531    -0.139769    -0.114344
         -0.040400     2.075219    -0.218696
          0.585028     0.101769     3.053541
    site 10:
          3.607421    -0.427917     1.078980
          0.129968     1.295592     0.647278
         -0.459087     0.398150     2.589386
    site 11:
          3.533266    -0.719678     0.871377
         -0.103022     1.185601     0.466666
         -0.396462     0.313417     2.649008
    site 12:
          6.436687     1.095804     0.006684
          0.757708     2.781220     1.203052
          0.856005     0.651134     3.047720
    site 13:
          6.391335     1.176320    -0.491048
         -0.007377     2.741904     0.992044
          1.146520     0.628178     3.091552
    site 14:
          6.391335     1.176320    -0.491048
         -0.007377     2.741904     0.992044
          1.146520     0.628178     3.091552
    site 15:
          6.436687     1.095804     0.006684
          0.757708     2.781220     1.203052
          0.856005     0.651134     3.047720
    site 16:
         -2.666610    -0.884430    -1.202141
         -0.341169    -1.932532     0.059540
         -1.048439     0.017693    -1.042566
    site 17:
         -2.615136    -1.245345    -0.653509
         -0.728846    -2.533082     0.504986
         -0.800430     0.145414    -1.218297
    site 18:
         -2.703387    -0.319746     0.775672
         -0.274397    -1.498214    -0.696870
          0.773403    -0.495334    -1.507990
    site 19:
         -0.725649    -0.234184    -0.005705
         -0.366972    -1.079857     0.284557
          0.451502     1.063888    -1.387177
    site 20:
         -2.653420    -0.121552     0.395025
         -0.493307    -1.608989     0.118812
          0.106076    -0.089733    -1.665611
    site 21:
         -1.925120    -0.344302     0.372655
         -0.346524    -0.664693     0.158658
          0.597442     0.356507    -1.603368
    site 22:
         -0.689525    -0.146826     0.131182
         -0.260167    -1.188211     0.123629
          0.557771     0.865846    -1.505201
    site 23:
         -1.958657    -0.007299    -0.200583
         -0.102775    -0.914995     0.466664
         -0.358257     0.959060    -2.128644
    site 24:
         -2.566259    -0.451513     0.684606
         -0.253176    -1.273757    -0.903112
          0.656598    -0.574811    -1.492454
    site 25:
         -1.142626    -0.116145     0.178773
         -0.137978    -1.101952    -0.604385
          0.129591    -0.826398    -1.929683
    site 26:
         -2.853922     0.723900     0.236965
          0.377124    -1.104399    -0.256092
         -0.076046    -0.233731    -1.510752
    site 27:
         -1.112060     0.038745     0.139904
          0.001602    -0.969643    -0.516757
          0.106767    -0.614119    -2.100676
    site 28:
         -2.345302     0.270287    -0.797532
          0.325246    -1.192111     0.263794
         -1.018971     0.562301    -1.886835
    site 29:
         -2.717574     0.107339    -0.516185
          0.395492    -1.695028    -0.374001
         -0.182793    -0.572819    -1.196309
    site 30:
         -2.584815     0.165975    -0.460251
          0.174281    -1.654107    -0.473704
         -0.081801    -0.632387    -1.225662
    site 31:
         -1.964170     0.049598    -0.289960
         -0.048072    -1.054399     0.548978
         -0.375600     1.129696    -2.078491
    site 32:
         -2.193695     0.240408    -0.841106
          0.221440    -1.158638     0.156354
         -0.965799     0.369434    -1.844456
    site 33:
         -1.911380    -0.359758     0.362932
         -0.382381    -0.617041     0.223409
          0.651396     0.467222    -1.613481
    site 34:
         -2.615136    -1.245345    -0.653509
         -0.728846    -2.533082     0.504986
         -0.800430     0.145414    -1.218297
    site 35:
         -2.666610    -0.884430    -1.202141
         -0.341169    -1.932532     0.059540
         -1.048439     0.017693    -1.042566
    site 36:
         -2.566259    -0.451513     0.684606
         -0.253176    -1.273757    -0.903112
          0.656598    -0.574811    -1.492454
    site 37:
         -0.689525    -0.146826     0.131182
         -0.260167    -1.188211     0.123629
          0.557771     0.865846    -1.505201
    site 38:
         -2.853922     0.723900     0.236965
          0.377124    -1.104399    -0.256092
         -0.076046    -0.233731    -1.510752
    site 39:
         -1.911380    -0.359758     0.362932
         -0.382381    -0.617041     0.223409
          0.651396     0.467222    -1.613481
    site 40:
         -0.725649    -0.234184    -0.005705
         -0.366972    -1.079857     0.284557
          0.451502     1.063888    -1.387177
    site 41:
         -1.964170     0.049598    -0.289960
         -0.048072    -1.054399     0.548978
         -0.375600     1.129696    -2.078491
    site 42:
         -2.703387    -0.319746     0.775672
         -0.274397    -1.498214    -0.696870
          0.773403    -0.495334    -1.507990
    site 43:
         -1.112060     0.038745     0.139904
          0.001602    -0.969643    -0.516757
          0.106767    -0.614119    -2.100676
    site 44:
         -2.653420    -0.121552     0.395025
         -0.493307    -1.608989     0.118812
          0.106076    -0.089733    -1.665611
    site 45:
         -1.142626    -0.116145     0.178773
         -0.137978    -1.101952    -0.604385
          0.129591    -0.826398    -1.929683
    site 46:
         -2.193695     0.240408    -0.841106
          0.221440    -1.158638     0.156354
         -0.965799     0.369434    -1.844456
    site 47:
         -2.584815     0.165975    -0.460251
          0.174281    -1.654107    -0.473704
         -0.081801    -0.632387    -1.225662
    site 48:
         -2.717574     0.107339    -0.516185
          0.395492    -1.695028    -0.374001
         -0.182793    -0.572819    -1.196309
    site 49:
         -1.958657    -0.007299    -0.200583
         -0.102775    -0.914995     0.466664
         -0.358257     0.959060    -2.128644
    site 50:
         -2.345302     0.270287    -0.797532
          0.325246    -1.192111     0.263794
         -1.018971     0.562301    -1.886835
    site 51:
         -1.925120    -0.344302     0.372655
         -0.346524    -0.664693     0.158658
          0.597442     0.356507    -1.603368
    site 52:
          3.293178     0.639141    -0.572515
          0.025720     3.285031    -0.533925
         -0.154601     0.253350     2.902655
    site 53:
          3.395539     0.964024    -0.358913
          0.363568     3.262052    -0.465946
          0.030412     0.162899     3.108303
    site 54:
          3.395539     0.964024    -0.358913
          0.363568     3.262052    -0.465946
          0.030412     0.162899     3.108303
    site 55:
          3.293178     0.639141    -0.572515
          0.025720     3.285031    -0.533925
         -0.154601     0.253350     2.902655
  Z* charge neutrality: 0.00581580 e pre-enforcement
  ε∞ is read to err by 0.009676, Z* by 0.007999 e
```

This build chooses its own k-points for the field. Its relative estimates, times the values, put the error of ε∞ at 0.00968 and that of the charges at 0.008 e.

The principal values of the electronic permittivity ε∞ are 6.693, 7.232 and 9.398, with a mean of 7.775. Their square roots, 2.587, 2.689 and 3.066, are the refractive indices well below the gap and above the vibrations.

## Born charges

A Born charge Z*(αβ) is the dipole along α that appears for each Å that the atom moves along β, which is also the force along β in a field along α. The charges have to sum to zero over the cell. Our DFT code's raw ones missed that by 0.0058 e, which it took off itself. The printed tensors come to the following in e, for one atom of each site:

| Site | Atoms | Mean | Principal values of the symmetric part |
| --- | --- | --- | --- |
| Si1 | 2 | 2.436 | 1.06 2.51 3.73 |
| Si2 | 2 | 2.488 | 1.04 2.55 3.87 |
| Si3 | 2 | 2.659 | 2.06 2.70 3.22 |
| Si4 | 2 | 2.721 | 2.10 2.71 3.36 |
| Si5 | 2 | 2.456 | 1.01 2.73 3.63 |
| Si6 | 2 | 2.497 | 1.09 2.71 3.69 |
| Ti1 | 2 | 4.089 | 1.93 3.56 6.77 |
| Ti2 | 2 | 4.075 | 2.07 3.61 6.54 |
| Se1 | 2 | -1.881 | -3.43 -1.81 -0.40 |
| Se2 | 2 | -2.122 | -3.60 -2.14 -0.62 |
| Se3 | 2 | -1.903 | -3.08 -2.00 -0.62 |
| Se4 | 2 | -1.064 | -2.03 -0.68 -0.48 |
| Se5 | 2 | -1.976 | -2.79 -1.64 -1.50 |
| Se6 | 2 | -1.398 | -2.38 -1.25 -0.56 |
| Se7 | 2 | -1.128 | -1.99 -0.83 -0.56 |
| Se8 | 2 | -1.667 | -2.55 -1.89 -0.57 |
| Se9 | 2 | -1.777 | -2.89 -2.04 -0.40 |
| Se10 | 2 | -1.391 | -2.35 -1.21 -0.62 |
| Se11 | 2 | -1.823 | -3.03 -1.57 -0.87 |
| Se12 | 2 | -1.394 | -2.35 -1.10 -0.73 |
| Se13 | 2 | -1.808 | -3.17 -1.27 -0.98 |
| Se14 | 2 | -1.870 | -2.82 -1.98 -0.81 |
| Se15 | 2 | -1.822 | -2.64 -2.03 -0.79 |
| Se16 | 2 | -1.699 | -2.67 -1.86 -0.56 |
| Se17 | 2 | -1.732 | -3.00 -1.15 -1.04 |
| Se18 | 2 | -1.381 | -2.43 -1.24 -0.47 |
| Pb1 | 2 | 3.160 | 2.68 3.03 3.77 |
| Pb2 | 2 | 3.255 | 2.66 3.06 4.05 |

The mean Born charges are +2.54 on Si (nominally +4), +4.08 on Ti (nominally +4), -1.66 on Se (nominally -2) and +3.21 on Pb (nominally +2). A Born charge differs from the ion's own charge because electrons shift along the bonds as their lengths change. The nominal charges are only those assumed for the formula, and needn't be the ions' own.

## The lattice's part

In a slow field the ions move too, along the modes that were calculated for the vibrations at Γ. A mode with the mass-weighted eigenvector e has the dipole p(α) = Σ Z*(αβ) e(β)/√m, summed over the atoms, and adds 4π(e²/4πε₀) p(α) p(β)/(V ω²) to the permittivity, where e²/4πε₀ = 14.400 eV Å.

For the mode that adds most, at 40 cm⁻¹ (Au), |p|² is 0.12108 e²/amu, ω² is 0.00597 eV/Å²/amu and V is 1484.81 Å³. So it adds 4π × 14.400 × 0.12108/(1484.81 × 0.00597) = 2.470 to the trace, or 0.823 to the mean. All the real modes that carry a dipole follow.

| cm⁻¹ | Symmetry | Dipole p (e/√amu) | Δε xx | yy | zz | yz | xz | xy | Mean |
| --- | --- | --- | --- | --- | --- | --- | --- | --- | --- |
| 24.6 | Au | -0.0064 -0.0411 -0.0197 | 0.002 | 0.092 | 0.021 | 0.044 | 0.007 | 0.014 | 0.039 |
| 31.9 | Au | 0.0267 0.0337 0.0067 | 0.023 | 0.037 | 0.001 | 0.007 | 0.006 | 0.029 | 0.021 |
| 32.2 | Au | 0.0142 -0.0552 -0.0546 | 0.006 | 0.098 | 0.096 | 0.097 | -0.025 | -0.025 | 0.067 |
| 35.7 | Au | 0.0853 0.0438 -0.1421 | 0.189 | 0.050 | 0.524 | -0.162 | -0.315 | 0.097 | 0.254 |
| 37.7 | Au | 0.0492 0.0195 -0.0086 | 0.056 | 0.009 | 0.002 | -0.004 | -0.010 | 0.022 | 0.022 |
| 40.3 | Au | -0.2311 -0.1502 0.2124 | 1.089 | 0.460 | 0.921 | -0.651 | -1.001 | 0.708 | 0.823 |
| 50.5 | Au | -0.0162 0.0992 -0.0451 | 0.003 | 0.128 | 0.026 | -0.058 | 0.009 | -0.021 | 0.053 |
| 54.9 | Au | 0.0492 -0.1905 0.0770 | 0.027 | 0.400 | 0.065 | -0.162 | 0.042 | -0.103 | 0.164 |
| 57.4 | Au | -0.0081 0.0463 -0.1730 | 0.001 | 0.022 | 0.301 | -0.080 | 0.014 | -0.004 | 0.108 |
| 57.8 | Au | 0.0081 0.3267 0.0632 | 0.001 | 1.060 | 0.040 | 0.205 | 0.005 | 0.026 | 0.367 |
| 60.7 | Au | 0.0265 -0.0377 0.0802 | 0.006 | 0.013 | 0.058 | -0.027 | 0.019 | -0.009 | 0.026 |
| 60.9 | Au | 0.0156 0.0705 0.0707 | 0.002 | 0.044 | 0.045 | 0.045 | 0.010 | 0.010 | 0.030 |
| 63.2 | Au | -0.0160 0.0744 -0.0139 | 0.002 | 0.046 | 0.002 | -0.009 | 0.002 | -0.010 | 0.017 |
| 64.8 | Au | -0.0355 -0.0076 -0.0604 | 0.010 | 0.000 | 0.029 | 0.004 | 0.017 | 0.002 | 0.013 |
| 69.1 | Au | 0.0104 0.0197 -0.0469 | 0.001 | 0.003 | 0.015 | -0.006 | -0.003 | 0.001 | 0.006 |
| 72.8 | Au | 0.0322 0.0112 0.0510 | 0.006 | 0.001 | 0.016 | 0.004 | 0.010 | 0.002 | 0.008 |
| 76.9 | Au | -0.0305 -0.0185 -0.0120 | 0.005 | 0.002 | 0.001 | 0.001 | 0.002 | 0.003 | 0.003 |
| 79.6 | Au | -0.1170 0.0609 -0.0284 | 0.072 | 0.019 | 0.004 | -0.009 | 0.017 | -0.037 | 0.032 |
| 82.0 | Au | 0.0566 -0.0263 0.0662 | 0.016 | 0.003 | 0.022 | -0.009 | 0.018 | -0.007 | 0.014 |
| 86.6 | Au | -0.0263 -0.0428 -0.0754 | 0.003 | 0.008 | 0.025 | 0.014 | 0.009 | 0.005 | 0.012 |
| 87.1 | Au | 0.0647 0.0467 0.1209 | 0.018 | 0.010 | 0.064 | 0.025 | 0.034 | 0.013 | 0.031 |
| 94.4 | Au | 0.0814 0.2201 -0.0590 | 0.025 | 0.180 | 0.013 | -0.048 | -0.018 | 0.067 | 0.072 |
| 96.8 | Au | -0.0495 0.0272 -0.0394 | 0.009 | 0.003 | 0.005 | -0.004 | 0.007 | -0.005 | 0.006 |
| 99.1 | Au | -0.0271 -0.0354 -0.0129 | 0.002 | 0.004 | 0.001 | 0.002 | 0.001 | 0.003 | 0.002 |
| 100.9 | Au | -0.0111 -0.0981 0.0022 | 0.000 | 0.031 | 0.000 | -0.001 | 0.000 | 0.004 | 0.011 |
| 105.8 | Au | -0.0163 -0.1040 -0.0285 | 0.001 | 0.032 | 0.002 | 0.009 | 0.001 | 0.005 | 0.012 |
| 108.4 | Au | 0.0406 -0.0010 0.0056 | 0.005 | 0.000 | 0.000 | 0.000 | 0.001 | 0.000 | 0.002 |
| 109.9 | Au | 0.2110 0.1083 -0.0026 | 0.122 | 0.032 | 0.000 | -0.001 | -0.002 | 0.063 | 0.051 |
| 112.5 | Au | 0.2964 0.0390 -0.0810 | 0.230 | 0.004 | 0.017 | -0.008 | -0.063 | 0.030 | 0.084 |
| 115.9 | Au | -0.0883 0.0994 0.0531 | 0.019 | 0.024 | 0.007 | 0.013 | -0.012 | -0.022 | 0.017 |
| 119.0 | Au | 0.1995 0.2315 0.0054 | 0.093 | 0.125 | 0.000 | 0.003 | 0.003 | 0.108 | 0.073 |
| 120.2 | Au | 0.2506 0.0918 0.0803 | 0.144 | 0.019 | 0.015 | 0.017 | 0.046 | 0.053 | 0.059 |
| 122.6 | Au | 0.0180 0.0624 0.0293 | 0.001 | 0.009 | 0.002 | 0.004 | 0.001 | 0.002 | 0.004 |
| 129.1 | Au | -0.2189 -0.0315 0.0794 | 0.095 | 0.002 | 0.013 | -0.005 | -0.035 | 0.014 | 0.037 |
| 131.3 | Au | -0.3917 -0.0722 0.0810 | 0.295 | 0.010 | 0.013 | -0.011 | -0.061 | 0.054 | 0.106 |
| 133.6 | Au | -0.0430 0.0190 0.0713 | 0.003 | 0.001 | 0.009 | 0.003 | -0.006 | -0.002 | 0.005 |
| 135.1 | Au | 0.0633 -0.0159 -0.0734 | 0.007 | 0.000 | 0.010 | 0.002 | -0.008 | -0.002 | 0.006 |
| 139.0 | Au | -0.0353 0.1064 0.2536 | 0.002 | 0.019 | 0.110 | 0.046 | -0.015 | -0.006 | 0.044 |
| 142.3 | Au | 0.0523 0.1038 -0.0458 | 0.004 | 0.018 | 0.003 | -0.008 | -0.004 | 0.009 | 0.009 |
| 144.6 | Au | 0.1370 0.2453 0.0986 | 0.030 | 0.095 | 0.015 | 0.038 | 0.021 | 0.053 | 0.047 |
| 145.5 | Au | -0.3248 0.0532 0.0874 | 0.165 | 0.004 | 0.012 | 0.007 | -0.044 | -0.027 | 0.061 |
| 150.2 | Au | 0.3000 -0.0663 -0.1624 | 0.132 | 0.006 | 0.039 | 0.016 | -0.072 | -0.029 | 0.059 |
| 155.5 | Au | -0.1080 0.0167 -0.0045 | 0.016 | 0.000 | 0.000 | 0.000 | 0.001 | -0.002 | 0.005 |
| 158.9 | Au | -0.5481 -0.0156 -0.4064 | 0.394 | 0.000 | 0.217 | 0.008 | 0.292 | 0.011 | 0.204 |
| 160.9 | Au | 0.3566 0.0787 0.1700 | 0.163 | 0.008 | 0.037 | 0.017 | 0.078 | 0.036 | 0.069 |
| 166.1 | Au | 0.1523 0.0378 0.1386 | 0.028 | 0.002 | 0.023 | 0.006 | 0.025 | 0.007 | 0.018 |
| 167.8 | Au | -0.2972 0.0108 -0.0444 | 0.104 | 0.000 | 0.002 | -0.001 | 0.016 | -0.004 | 0.035 |
| 173.0 | Au | 0.6736 0.1115 0.0012 | 0.502 | 0.014 | 0.000 | 0.000 | 0.001 | 0.083 | 0.172 |
| 175.8 | Au | -1.1779 -0.0655 -0.0156 | 1.489 | 0.005 | 0.000 | 0.001 | 0.020 | 0.083 | 0.498 |
| 177.8 | Au | -0.1340 -0.0108 0.0017 | 0.019 | 0.000 | 0.000 | 0.000 | 0.000 | 0.002 | 0.006 |
| 191.9 | Au | -0.0778 -0.0433 -0.0472 | 0.005 | 0.002 | 0.002 | 0.002 | 0.003 | 0.003 | 0.003 |
| 199.2 | Au | -1.0998 0.0471 0.2283 | 1.010 | 0.002 | 0.043 | 0.009 | -0.210 | -0.043 | 0.352 |
| 202.9 | Au | 0.2407 0.0267 -0.0190 | 0.047 | 0.001 | 0.000 | 0.000 | -0.004 | 0.005 | 0.016 |
| 205.6 | Au | -0.2835 0.0270 0.1154 | 0.063 | 0.001 | 0.010 | 0.002 | -0.026 | -0.006 | 0.025 |
| 216.6 | Au | 0.0753 0.0004 0.0096 | 0.004 | 0.000 | 0.000 | 0.000 | 0.001 | 0.000 | 0.001 |
| 221.1 | Au | -0.3985 -0.1397 0.0995 | 0.108 | 0.013 | 0.007 | -0.009 | -0.027 | 0.038 | 0.043 |
| 224.2 | Au | 0.2308 0.0595 -0.2061 | 0.035 | 0.002 | 0.028 | -0.008 | -0.031 | 0.009 | 0.022 |
| 225.7 | Au | -0.6207 -0.1849 -0.1743 | 0.251 | 0.022 | 0.020 | 0.021 | 0.070 | 0.075 | 0.098 |
| 231.6 | Au | -0.0335 -0.0438 -0.1290 | 0.001 | 0.001 | 0.010 | 0.003 | 0.003 | 0.001 | 0.004 |
| 238.2 | Au | 0.0215 -0.0098 -0.0064 | 0.000 | 0.000 | 0.000 | 0.000 | 0.000 | 0.000 | 0.000 |
| 249.5 | Au | 0.4778 0.8026 1.1273 | 0.122 | 0.343 | 0.677 | 0.482 | 0.287 | 0.204 | 0.380 |
| 308.3 | Au | 0.0491 0.1134 -0.0174 | 0.001 | 0.004 | 0.000 | -0.001 | 0.000 | 0.002 | 0.002 |
| 317.4 | Au | 0.5725 -0.4061 0.7715 | 0.108 | 0.054 | 0.196 | -0.103 | 0.145 | -0.076 | 0.119 |
| 345.8 | Au | 0.1650 -0.0354 -0.0343 | 0.008 | 0.000 | 0.000 | 0.000 | -0.002 | -0.002 | 0.003 |
| 350.6 | Au | -1.4451 0.2884 0.0104 | 0.563 | 0.022 | 0.000 | 0.001 | -0.004 | -0.112 | 0.195 |
| 361.6 | Au | 0.2460 -0.0602 -0.0151 | 0.015 | 0.001 | 0.000 | 0.000 | -0.001 | -0.004 | 0.005 |
| 376.9 | Au | -0.3919 0.0867 1.5292 | 0.036 | 0.002 | 0.546 | 0.031 | -0.140 | -0.008 | 0.194 |
| 385.4 | Au | 0.0002 -0.0320 0.2855 | 0.000 | 0.000 | 0.018 | -0.002 | 0.000 | 0.000 | 0.006 |
| 396.7 | Au | 0.5138 -0.3801 0.2898 | 0.056 | 0.030 | 0.018 | -0.023 | 0.031 | -0.041 | 0.035 |
| 398.2 | Au | -0.2202 0.4523 -0.0477 | 0.010 | 0.043 | 0.000 | -0.005 | 0.002 | -0.021 | 0.018 |
| 403.6 | Au | 0.4014 -0.1565 0.1306 | 0.033 | 0.005 | 0.003 | -0.004 | 0.011 | -0.013 | 0.014 |
| 404.9 | Au | -0.0450 -0.0277 0.2050 | 0.000 | 0.000 | 0.008 | -0.001 | -0.002 | 0.000 | 0.003 |
| 408.1 | Au | 0.8651 -0.0795 0.8218 | 0.149 | 0.001 | 0.134 | -0.013 | 0.141 | -0.014 | 0.095 |
| 417.8 | Au | -0.0079 0.2099 -0.3434 | 0.000 | 0.008 | 0.022 | -0.014 | 0.001 | 0.000 | 0.010 |
| 425.3 | Au | 0.9666 0.9475 -0.3498 | 0.171 | 0.164 | 0.022 | -0.061 | -0.062 | 0.168 | 0.119 |
| 433.5 | Au | 0.0410 0.0556 -0.1469 | 0.000 | 0.001 | 0.004 | -0.001 | -0.001 | 0.000 | 0.002 |
| 434.0 | Au | -0.1966 -0.0315 -0.2521 | 0.007 | 0.000 | 0.011 | 0.001 | 0.009 | 0.001 | 0.006 |
| 473.0 | Au | -0.1866 -0.9078 0.4010 | 0.005 | 0.122 | 0.024 | -0.054 | -0.011 | 0.025 | 0.050 |
| 475.2 | Au | -0.0065 -0.0881 0.0632 | 0.000 | 0.001 | 0.001 | -0.001 | 0.000 | 0.000 | 0.001 |
| 481.6 | Au | 0.2080 -0.1588 0.7481 | 0.006 | 0.004 | 0.080 | -0.017 | 0.022 | -0.005 | 0.030 |
| 484.2 | Au | -0.0087 -0.0863 0.0927 | 0.000 | 0.001 | 0.001 | -0.001 | 0.000 | 0.000 | 0.001 |

With ε∞, the static permittivity is:

```
17.801   1.754  -0.535
 1.754  10.739  -0.283
-0.535  -0.283  11.972
```

Its principal values are 10.31, 11.93 and 18.27, with a mean of 13.50, of which the lattice gives 42%. It is the value at fixed cell shape, harmonic and at 0 K.

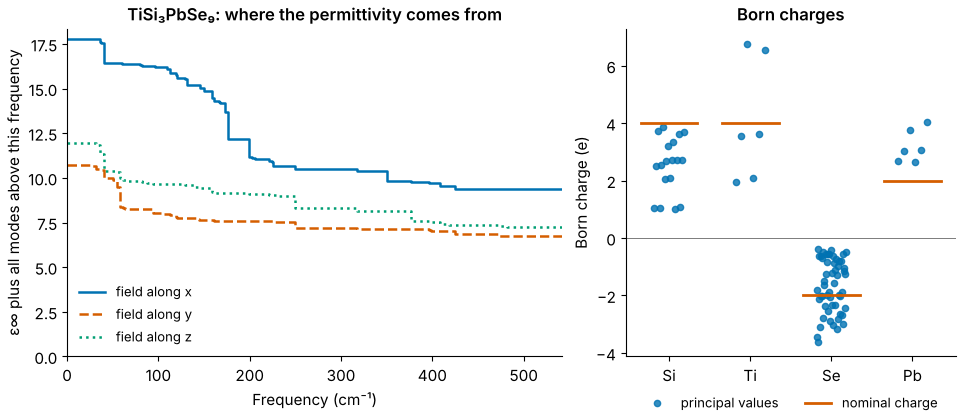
Left: the diagonal entries of the permittivity of polymorph F2 of TiSi3PbSe9, as ε∞ plus what each real polar mode adds, summed from the highest mode down, so that they reach the static values at zero frequency. Right: the three principal values of the Born charge of each site, by element.

## Longitudinal modes

A long longitudinal wave of polarisation carries its own field, which stiffens it. For a wave along the unit vector q, the dynamical matrix gains 4π(e²/4πε₀) (q·p)(q·p)′/(V q·ε∞·q) between any two polar modes. The table has the polar modes' frequencies in cm⁻¹, in order, without that field and for waves along each axis. A row needn't be one mode throughout, since the field mixes them.

| No field | q along x | q along y | q along z |
| --- | --- | --- | --- |
| 24.6 | 24.6 | 24.7 | 24.6 |
| 31.9 | 31.9 | 32.0 | 31.9 |
| 32.2 | 32.2 | 32.3 | 32.3 |
| 35.7 | 35.9 | 35.8 | 36.3 |
| 37.7 | 37.8 | 37.7 | 37.7 |
| 40.3 | 41.6 | 41.1 | 42.2 |
| 50.5 | 50.5 | 50.7 | 50.6 |
| 54.9 | 54.9 | 55.4 | 55.0 |
| 57.4 | 57.4 | 57.4 | 57.7 |
| 57.8 | 57.8 | 60.5 | 58.5 |
| 60.7 | 60.7 | 60.8 | 60.8 |
| 60.9 | 60.9 | 62.2 | 61.3 |
| 63.2 | 63.2 | 64.0 | 63.2 |
| 64.8 | 64.8 | 64.8 | 64.9 |
| 69.1 | 69.1 | 69.2 | 69.2 |
| 72.8 | 72.8 | 72.8 | 72.9 |
| 76.9 | 76.9 | 76.9 | 76.9 |
| 79.6 | 79.8 | 79.7 | 79.6 |
| 82.0 | 82.1 | 82.1 | 82.1 |
| 86.6 | 86.6 | 86.6 | 86.7 |
| 87.1 | 87.2 | 87.2 | 87.5 |
| 94.4 | 94.5 | 95.5 | 94.5 |
| 96.8 | 96.8 | 96.8 | 96.8 |
| 99.1 | 99.1 | 99.1 | 99.1 |
| 100.9 | 100.9 | 101.2 | 100.9 |
| 105.8 | 105.8 | 106.0 | 105.8 |
| 108.4 | 108.4 | 108.4 | 108.4 |
| 109.9 | 110.1 | 110.1 | 109.9 |
| 112.5 | 113.1 | 112.5 | 112.6 |
| 115.9 | 116.0 | 116.1 | 116.0 |
| 119.0 | 119.2 | 119.8 | 119.0 |
| 120.2 | 120.7 | 120.7 | 120.3 |
| 122.6 | 122.6 | 122.7 | 122.6 |
| 129.1 | 129.3 | 129.1 | 129.2 |
| 131.3 | 132.4 | 131.4 | 131.4 |
| 133.6 | 133.6 | 133.6 | 133.7 |
| 135.1 | 135.1 | 135.1 | 135.1 |
| 139.0 | 139.0 | 139.1 | 139.7 |
| 142.3 | 142.3 | 142.4 | 142.3 |
| 144.6 | 144.7 | 145.4 | 144.7 |
| 145.5 | 146.0 | 145.8 | 145.6 |
| 150.2 | 150.6 | 150.3 | 150.4 |
| 155.5 | 155.5 | 155.5 | 155.5 |
| 158.9 | 159.8 | 158.9 | 160.2 |
| 160.9 | 161.7 | 161.0 | 161.7 |
| 166.1 | 166.2 | 166.1 | 166.4 |
| 167.8 | 168.1 | 167.8 | 167.8 |
| 173.0 | 173.6 | 173.2 | 173.0 |
| 175.8 | 177.8 | 175.8 | 175.8 |
| 177.8 | 185.3 | 177.8 | 177.8 |
| 191.9 | 191.9 | 191.9 | 191.9 |
| 199.2 | 202.7 | 199.3 | 199.7 |
| 202.9 | 205.1 | 202.9 | 202.9 |
| 205.6 | 211.9 | 205.6 | 205.7 |
| 216.6 | 216.7 | 216.6 | 216.6 |
| 221.1 | 222.1 | 221.3 | 221.2 |
| 224.2 | 224.4 | 224.3 | 224.5 |
| 225.7 | 231.6 | 226.0 | 225.9 |
| 231.6 | 233.1 | 231.7 | 231.7 |
| 238.2 | 238.2 | 238.2 | 238.2 |
| 249.5 | 252.3 | 255.4 | 258.9 |
| 308.3 | 308.3 | 308.3 | 308.3 |
| 317.4 | 318.9 | 318.7 | 321.0 |
| 345.8 | 345.8 | 345.8 | 345.8 |
| 350.6 | 359.7 | 351.2 | 350.6 |
| 361.6 | 363.1 | 361.6 | 361.6 |
| 376.9 | 377.9 | 376.9 | 384.6 |
| 385.4 | 385.4 | 385.4 | 389.3 |
| 396.7 | 397.5 | 397.0 | 397.4 |
| 398.2 | 398.5 | 399.5 | 398.2 |
| 403.6 | 404.1 | 403.8 | 403.7 |
| 404.9 | 404.9 | 404.9 | 405.0 |
| 408.1 | 412.2 | 408.1 | 413.4 |
| 417.8 | 417.8 | 418.0 | 419.5 |
| 425.3 | 431.7 | 430.7 | 426.8 |
| 433.5 | 433.5 | 433.5 | 433.6 |
| 434.0 | 435.0 | 434.0 | 434.8 |
| 473.0 | 473.2 | 475.1 | 473.7 |
| 475.2 | 475.2 | 478.0 | 475.2 |
| 481.6 | 481.8 | 482.0 | 484.1 |
| 484.2 | 484.2 | 484.3 | 485.7 |

The Lyddane–Sachs–Teller relation checks the bookkeeping: the product of the squared frequencies with the field, over that without it, has to equal ε(0)/ε∞ along q. Along x the product is 1.904, and 17.801/9.348 = 1.904. Along y the product is 1.595, and 10.739/6.733 = 1.595. Along z the product is 1.653, and 11.972/7.242 = 1.653.

Over all directions the highest polar vibration reaches 487 cm⁻¹, against 484 without the field.

## Error bars

The mean of ε∞ is 7.77 ± 0.01. Worked out again, it changes by 0.010 with ε∞ raised by the program's estimate of its error.

The mean static permittivity is 13.50 ± 0.03. Worked out again, it changes by 0.016 with every frequency raised by 0.10%, as the tests moved the first frozen mode, with its noise added in quadrature; by 0.014 with the Born charges raised by the program's estimate of their error; by 0.010 with ε∞ raised by the program's estimate of its error. In quadrature those give 0.024.

The error bars are numerical, and rounded up. They leave out the functional's own error, which is usually the larger, and all effects of temperature.

```
Our DFT code, r²SCAN, ε∞ and the Born charges: 56 atoms (P-1 at rest), 4×2×2 k-points, 500 eV, 50 s on one NVIDIA H100 GPU
```

## Limits

The static value is harmonic, at 0 K and fixed cell shape, and leaves out any conduction by ions or electrons. The gap in r²SCAN is 0.84 eV. Such functionals usually make gaps too narrow, which makes ε∞ too high.
